# Inelastic neutron scattering: Na15TaVSbO15, polymorph F3

The nominal charges in Na15TaVSbO15 are Na +1, Ta +5, V +5, Sb +5 and O -2.

The phonons here are calculated in the learned interatomic potential that was used for the structure search.

A neutron that creates a phonon loses that phonon's energy, so the scattering at each momentum transfer Q maps the spectrum. For one mode of angular frequency ω and eigenvector e, the strength is |Σ b·exp(−Q·U·Q/2)·(Q·e)/√m|²·(n + 1)·ħ/(2ω). Σ runs over the primitive cell's N atoms, b is the natural element's coherent scattering length in pymatgen's table, U the atom's mean square displacement, m its mass and n the mode's occupation. The dynamical matrix is taken at Q with the atoms' positions in its phases, so e already holds the phase factor through which the atoms interfere. S(Q, E) is the sum of the strengths in an energy bin, averaged over the directions of Q, and divided by N and by the bin's width. Modes under 0.1 THz are left out.

Polymorph F3's values are those of ordering F3-1 (P1, 33 atoms) alone. It stands for 100% of the weight at 300 K, which is its own and that of any other orderings that weren't calculated and are assigned to it. It is periodic, so disorder among the sites isn't included.

## Polymorph F3

The phonons are the learned potential's, from a supercell of 396 atoms. In each of 40 shells of Q, 0.25 1/Å thick, 100 vectors were drawn at random. The table gives S(Q, E) in thousandths of fm² per meV and atom, averaged over ranges of Q in 1/Å. Empty rows are skipped. Below the optical modes the scattering comes from few of the vectors, and is the least sure. Warming fills the low modes, but its thermal factor also weakens every one-phonon line, so the warm spectrum can lie under the cold one at high energies.

| Energy (meV) | 20 K, Q 0 to 2 | 20 K, Q 2 to 4 | 20 K, Q 4 to 6 | 20 K, Q 6 to 8 | 20 K, Q 8 to 10 | 300 K, Q 2 to 10 |
| --- | --- | --- | --- | --- | --- | --- |
| 0.0 to 2.6 | 0.1 | 8.3 | 4.7 | 17.3 | 22.2 | 81.8 |
| 2.6 to 5.3 | 0.5 | 10.0 | 15.7 | 28.8 | 49.5 | 100.6 |
| 5.3 to 7.9 | 1.9 | 22.3 | 49.9 | 87.0 | 132.8 | 158.5 |
| 7.9 to 10.5 | 1.0 | 13.0 | 33.6 | 60.4 | 82.8 | 104.8 |
| 10.5 to 13.2 | 1.1 | 15.5 | 32.1 | 61.0 | 94.0 | 88.1 |
| 13.2 to 15.8 | 1.2 | 17.9 | 38.6 | 70.3 | 105.9 | 83.8 |
| 15.8 to 18.4 | 1.1 | 17.7 | 40.1 | 71.4 | 105.3 | 76.0 |
| 18.4 to 21.1 | 1.4 | 22.3 | 53.0 | 92.5 | 140.3 | 90.8 |
| 21.1 to 23.7 | 1.8 | 19.8 | 48.8 | 87.2 | 121.7 | 76.2 |
| 23.7 to 26.3 | 1.8 | 16.5 | 39.1 | 71.9 | 107.2 | 61.1 |
| 26.3 to 29.0 | 1.5 | 12.6 | 30.6 | 55.3 | 79.3 | 44.7 |
| 29.0 to 31.6 | 1.4 | 11.4 | 26.9 | 48.2 | 70.7 | 38.6 |
| 31.6 to 34.2 | 1.4 | 10.7 | 25.8 | 47.7 | 69.5 | 36.5 |
| 34.2 to 36.9 | 1.4 | 9.2 | 23.0 | 40.9 | 59.5 | 30.7 |
| 36.9 to 39.5 | 1.0 | 6.6 | 17.3 | 31.1 | 43.8 | 22.8 |
| 39.5 to 42.1 | 1.1 | 7.5 | 20.4 | 35.2 | 49.9 | 24.0 |
| 42.1 to 44.8 | 1.6 | 9.4 | 26.3 | 44.0 | 61.9 | 27.4 |
| 44.8 to 47.4 | 1.9 | 9.7 | 27.5 | 47.7 | 68.1 | 31.3 |
| 47.4 to 50.0 | 1.9 | 10.4 | 27.5 | 48.1 | 70.5 | 32.3 |
| 50.0 to 52.7 | 0.9 | 5.2 | 14.8 | 25.0 | 36.0 | 16.7 |
| 52.7 to 55.3 | 1.0 | 4.7 | 12.7 | 23.0 | 32.4 | 15.5 |
| 55.3 to 57.9 | 1.7 | 8.6 | 23.3 | 43.6 | 61.8 | 29.3 |
| 57.9 to 60.6 | 1.0 | 4.4 | 12.2 | 21.9 | 33.6 | 15.0 |
| 60.6 to 63.2 | 0.8 | 3.9 | 11.4 | 18.8 | 28.9 | 13.3 |
| 63.2 to 65.8 | 0.5 | 3.0 | 8.4 | 15.4 | 23.5 | 10.6 |
| 65.8 to 68.4 | 0.3 | 2.1 | 5.7 | 10.1 | 15.2 | 6.7 |
| 68.4 to 71.1 | 0.3 | 2.4 | 5.8 | 11.6 | 17.2 | 7.4 |
| 71.1 to 73.7 | 0.4 | 2.2 | 5.9 | 10.0 | 16.4 | 6.9 |
| 73.7 to 76.3 | 0.2 | 1.2 | 3.0 | 5.6 | 8.3 | 3.6 |
| 76.3 to 79.0 | 0.5 | 1.8 | 5.3 | 8.9 | 12.9 | 6.0 |
| 81.6 to 84.2 | 0.1 | 0.5 | 1.7 | 2.3 | 3.8 | 1.6 |
| 84.2 to 86.9 | 0.2 | 1.0 | 2.7 | 5.3 | 8.0 | 3.2 |
| 94.8 to 97.4 | 0.4 | 1.6 | 3.9 | 7.0 | 10.3 | 4.4 |
| 97.4 to 100.0 | 0.0 | 0.3 | 0.7 | 1.0 | 1.6 | 0.6 |
| 100.0 to 102.7 | 0.5 | 2.3 | 5.8 | 10.2 | 15.3 | 5.1 |
| 102.7 to 105.3 | 0.2 | 1.3 | 3.1 | 6.0 | 8.4 | 2.7 |
| 105.3 to 107.9 | 0.1 | 0.6 | 1.5 | 2.5 | 3.5 | 1.0 |

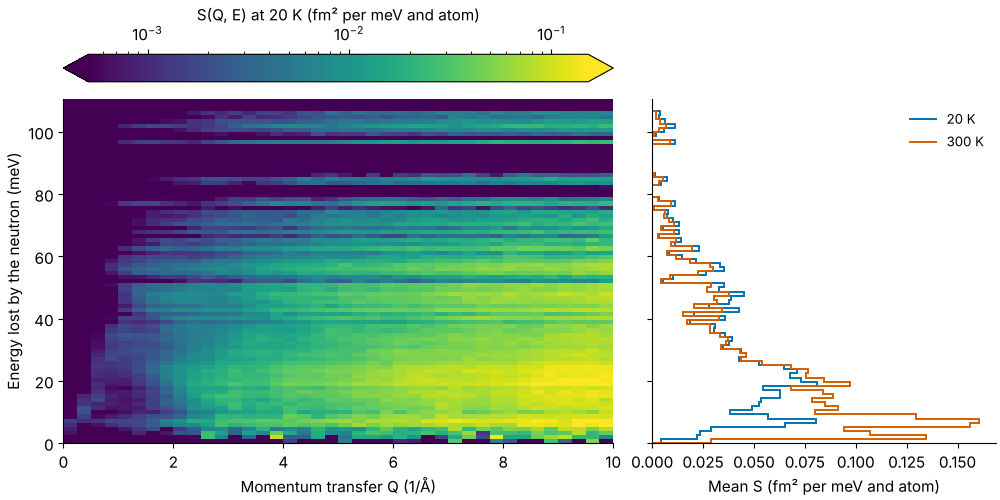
The coherent one-phonon scattering by a powder of F3 at 20 K (left, on a logarithmic scale), and its mean over Q from 2 to 10 1/Å at two temperatures (right). The speckle comes from sampling 100 vectors in each shell of Q.

These are the peaks of the mean spectrum at 20 K. A peak is a bin, 1.32 meV wide, that stands over three combined standard errors above the dip between it and any higher one. The search starts after the first bin that lies wholly above 0.1 THz, and at most the ten highest are listed.

| Energy (meV) | THz | S (fm² per meV and atom) | Standard error of S over ten batches of directions |
| --- | --- | --- | --- |
| 7.2 | 1.75 | 0.0806 | ±0.0024 |
| 16.5 | 3.98 | 0.0630 | ±0.0010 |
| 19.1 | 4.62 | 0.0807 | ±0.0010 |
| 23.0 | 5.57 | 0.0710 | ±0.0007 |
| 28.3 | 6.84 | 0.0460 | ±0.0006 |
| 33.6 | 8.12 | 0.0393 | ±0.0003 |
| 40.1 | 9.71 | 0.0358 | ±0.0005 |
| 42.8 | 10.34 | 0.0427 | ±0.0007 |
| 48.0 | 11.62 | 0.0452 | ±0.0006 |
| 50.7 | 12.25 | 0.0355 | ±0.0006 |

## Limits

As a test, six supercells were drawn from the harmonic phonons' own distribution of displacements, with zero-point motion. This is the rms force that the harmonic constants miss in them, as a share of the whole, at the first of 100, 300 and 600 K where it passes 40%. A large share need not shift an element's mean frequency much.

| T (K) | All atoms of F3 | O | Na | V | Sb | Ta |
| --- | --- | --- | --- | --- | --- | --- |
| 600 | 41% | 43% | 49% | 27% | 28% | 25% |

The bars cover the sampling alone. Incoherent scattering, absorption, scattering by several phonons and the modes' widths are left out, as is which Q and E an instrument can reach. In F3 41% of the rms force at 600 K isn't harmonic, so its values at that temperature and above are rough. No separate long-range electric term is added to the phonons, so the splitting of longitudinal from transverse optical modes is missing at Γ and rough near it.
